# Local structure and the atoms' vibrations: KTl2Zn12Ag6Au3F36, polymorph F1-3

The nominal charges in KTl2Zn12Ag6Au3F36 are K +1, Tl +1, Zn +2, Ag +1, Au +1 and F -1.

The phonons here are calculated in the learned interatomic potential that was used for the structure search.

Total scattering and X-ray absorption fine structure see distances between atoms, blurred by vibration. Neighbours tend to move together, so the blur is less than their separate motions would give. For two atoms joined by the unit vector d, the mean square relative displacement is σ² = d·U₁·d + d·U₂·d − 2⟨(d·u₁)(d·u₂)⟩, where U is an atom's own mean square displacement and the last term is summed over all the phonons with their phases.

## Polymorph F1-3

The phonons are the learned potential's, from a supercell of 3120 atoms and a mesh of 8×8×4 wave vectors. Distances are those of its static structure, with no thermal expansion.

### Near contacts

Each row is a set of contacts that symmetry makes equal, in the first shell of its two elements. Two elements are listed if their shortest distance is within 1.25 times the larger of their nearest-neighbour distances. A shell ends at the widest gap in their distances that begins within 1.35 times the shortest. σ² is in Å². The last column is the share of the two atoms' separate motion at 300 K that their moving together removes.

| Pair | Length (Å) | In the primitive cell | σ² at 20 K | σ² at 100 K | σ² at 200 K | σ² at 300 K | σ² at 450 K | σ² at 600 K | Correlation |
| --- | --- | --- | --- | --- | --- | --- | --- | --- | --- |
| K–F | 2.628 | 1 | 0.0060 | 0.0071 | 0.0105 | 0.0145 | 0.0209 | 0.0275 | 51% |
| K–F | 2.630 | 1 | 0.0060 | 0.0072 | 0.0105 | 0.0146 | 0.0210 | 0.0276 | 51% |
| K–F | 2.635 | 1 | 0.0060 | 0.0072 | 0.0107 | 0.0148 | 0.0214 | 0.0281 | 50% |
| K–F | 2.640 | 1 | 0.0055 | 0.0067 | 0.0098 | 0.0136 | 0.0195 | 0.0256 | 44% |
| K–F | 2.643 | 1 | 0.0061 | 0.0074 | 0.0110 | 0.0152 | 0.0220 | 0.0289 | 49% |
| K–F | 2.648 | 1 | 0.0055 | 0.0068 | 0.0100 | 0.0139 | 0.0200 | 0.0262 | 44% |
| K–F | 2.649 | 1 | 0.0056 | 0.0068 | 0.0101 | 0.0140 | 0.0201 | 0.0265 | 44% |
| K–F | 2.654 | 1 | 0.0056 | 0.0069 | 0.0102 | 0.0141 | 0.0203 | 0.0266 | 43% |
| K–F | 3.315 | 1 | 0.0099 | 0.0156 | 0.0270 | 0.0392 | 0.0579 | 0.0768 | 8% |
| K–F | 3.418 | 1 | 0.0090 | 0.0130 | 0.0218 | 0.0314 | 0.0462 | 0.0612 | 13% |
| Zn–F | 1.967 | 1 | 0.0031 | 0.0032 | 0.0038 | 0.0047 | 0.0063 | 0.0081 | 80% |
| Zn–F | 1.968 | 1 | 0.0031 | 0.0032 | 0.0038 | 0.0048 | 0.0065 | 0.0083 | 80% |
| Zn–F | 1.969 | 1 | 0.0031 | 0.0032 | 0.0038 | 0.0047 | 0.0064 | 0.0082 | 79% |
| Zn–F | 1.972 | 1 | 0.0032 | 0.0033 | 0.0039 | 0.0049 | 0.0066 | 0.0085 | 80% |
| Zn–F | 1.974 | 1 | 0.0032 | 0.0033 | 0.0039 | 0.0049 | 0.0067 | 0.0086 | 80% |
| Zn–F | 1.978 | 1 | 0.0032 | 0.0033 | 0.0040 | 0.0050 | 0.0068 | 0.0087 | 79% |
| Zn–F | 1.990 | 1 | 0.0032 | 0.0034 | 0.0042 | 0.0052 | 0.0072 | 0.0092 | 76% |
| Zn–F | 1.996 | 1 | 0.0033 | 0.0035 | 0.0042 | 0.0054 | 0.0073 | 0.0094 | 76% |
| Zn–F | 1.996 | 1 | 0.0033 | 0.0035 | 0.0042 | 0.0054 | 0.0074 | 0.0095 | 76% |
| Zn–F | 2.006 | 1 | 0.0034 | 0.0036 | 0.0044 | 0.0056 | 0.0077 | 0.0099 | 74% |
| Zn–F | 2.022 | 1 | 0.0037 | 0.0039 | 0.0049 | 0.0064 | 0.0088 | 0.0114 | 75% |
| Zn–F | 2.024 | 1 | 0.0037 | 0.0040 | 0.0050 | 0.0065 | 0.0090 | 0.0117 | 74% |
| Zn–F | 2.024 | 1 | 0.0034 | 0.0036 | 0.0045 | 0.0057 | 0.0079 | 0.0102 | 71% |
| Zn–F | 2.025 | 1 | 0.0037 | 0.0039 | 0.0050 | 0.0065 | 0.0090 | 0.0116 | 74% |
| Zn–F | 2.025 | 1 | 0.0038 | 0.0040 | 0.0051 | 0.0067 | 0.0093 | 0.0121 | 73% |
| Zn–F | 2.026 | 1 | 0.0038 | 0.0040 | 0.0051 | 0.0067 | 0.0093 | 0.0121 | 73% |
| Zn–F | 2.026 | 1 | 0.0034 | 0.0036 | 0.0045 | 0.0058 | 0.0079 | 0.0102 | 71% |
| Zn–F | 2.027 | 1 | 0.0037 | 0.0040 | 0.0050 | 0.0065 | 0.0091 | 0.0117 | 73% |
| Zn–F | 2.027 | 1 | 0.0038 | 0.0040 | 0.0051 | 0.0066 | 0.0091 | 0.0118 | 72% |
| Zn–F | 2.028 | 1 | 0.0038 | 0.0040 | 0.0051 | 0.0066 | 0.0092 | 0.0119 | 73% |
| Zn–F | 2.028 | 1 | 0.0038 | 0.0040 | 0.0050 | 0.0066 | 0.0091 | 0.0118 | 72% |
| Zn–F | 2.028 | 1 | 0.0038 | 0.0040 | 0.0051 | 0.0066 | 0.0092 | 0.0120 | 72% |
| Zn–F | 2.030 | 1 | 0.0036 | 0.0038 | 0.0048 | 0.0062 | 0.0086 | 0.0111 | 74% |
| Zn–F | 2.031 | 1 | 0.0038 | 0.0040 | 0.0051 | 0.0067 | 0.0093 | 0.0120 | 73% |
| Zn–F | 2.032 | 1 | 0.0038 | 0.0041 | 0.0052 | 0.0068 | 0.0094 | 0.0122 | 72% |
| Zn–F | 2.032 | 1 | 0.0034 | 0.0037 | 0.0047 | 0.0061 | 0.0084 | 0.0108 | 64% |
| Zn–F | 2.033 | 1 | 0.0038 | 0.0040 | 0.0051 | 0.0066 | 0.0093 | 0.0120 | 73% |
| Zn–F | 2.034 | 1 | 0.0035 | 0.0037 | 0.0047 | 0.0060 | 0.0083 | 0.0107 | 70% |
| Zn–F | 2.034 | 1 | 0.0035 | 0.0038 | 0.0047 | 0.0061 | 0.0084 | 0.0108 | 70% |
| Zn–F | 2.034 | 1 | 0.0035 | 0.0037 | 0.0046 | 0.0059 | 0.0082 | 0.0106 | 68% |
| Zn–F | 2.035 | 1 | 0.0036 | 0.0039 | 0.0049 | 0.0064 | 0.0089 | 0.0115 | 73% |
| Zn–F | 2.035 | 1 | 0.0035 | 0.0037 | 0.0047 | 0.0060 | 0.0083 | 0.0107 | 68% |
| Zn–F | 2.035 | 1 | 0.0035 | 0.0038 | 0.0047 | 0.0061 | 0.0084 | 0.0108 | 67% |
| Zn–F | 2.036 | 1 | 0.0036 | 0.0039 | 0.0049 | 0.0064 | 0.0089 | 0.0115 | 74% |
| Zn–F | 2.036 | 1 | 0.0038 | 0.0041 | 0.0053 | 0.0069 | 0.0096 | 0.0125 | 73% |
| Zn–F | 2.036 | 1 | 0.0033 | 0.0036 | 0.0045 | 0.0058 | 0.0080 | 0.0104 | 61% |
| Zn–F | 2.037 | 1 | 0.0035 | 0.0038 | 0.0047 | 0.0061 | 0.0084 | 0.0109 | 69% |
| Zn–F | 2.038 | 1 | 0.0036 | 0.0038 | 0.0048 | 0.0062 | 0.0085 | 0.0110 | 68% |
| Zn–F | 2.038 | 1 | 0.0036 | 0.0039 | 0.0049 | 0.0064 | 0.0089 | 0.0115 | 68% |
| Zn–F | 2.038 | 1 | 0.0036 | 0.0038 | 0.0047 | 0.0061 | 0.0084 | 0.0109 | 68% |
| Zn–F | 2.039 | 1 | 0.0036 | 0.0038 | 0.0048 | 0.0062 | 0.0087 | 0.0112 | 67% |
| Zn–F | 2.039 | 1 | 0.0036 | 0.0038 | 0.0048 | 0.0062 | 0.0086 | 0.0111 | 67% |
| Zn–F | 2.039 | 1 | 0.0036 | 0.0038 | 0.0048 | 0.0062 | 0.0086 | 0.0111 | 67% |
| Zn–F | 2.039 | 1 | 0.0034 | 0.0037 | 0.0047 | 0.0060 | 0.0083 | 0.0108 | 62% |
| Zn–F | 2.039 | 1 | 0.0036 | 0.0039 | 0.0049 | 0.0064 | 0.0088 | 0.0115 | 68% |
| Zn–F | 2.039 | 1 | 0.0034 | 0.0037 | 0.0047 | 0.0061 | 0.0084 | 0.0109 | 63% |
| Zn–F | 2.039 | 1 | 0.0036 | 0.0038 | 0.0048 | 0.0061 | 0.0085 | 0.0110 | 67% |
| Zn–F | 2.039 | 1 | 0.0036 | 0.0038 | 0.0048 | 0.0062 | 0.0085 | 0.0110 | 67% |
| Zn–F | 2.039 | 1 | 0.0036 | 0.0038 | 0.0048 | 0.0062 | 0.0085 | 0.0110 | 67% |
| Zn–F | 2.040 | 1 | 0.0040 | 0.0042 | 0.0055 | 0.0072 | 0.0101 | 0.0132 | 71% |
| Zn–F | 2.040 | 1 | 0.0034 | 0.0037 | 0.0047 | 0.0060 | 0.0084 | 0.0108 | 62% |
| Zn–F | 2.040 | 1 | 0.0040 | 0.0042 | 0.0055 | 0.0072 | 0.0101 | 0.0132 | 72% |
| Zn–F | 2.040 | 1 | 0.0034 | 0.0037 | 0.0046 | 0.0060 | 0.0082 | 0.0107 | 61% |
| Zn–F | 2.040 | 1 | 0.0036 | 0.0038 | 0.0048 | 0.0062 | 0.0086 | 0.0111 | 69% |
| Zn–F | 2.040 | 1 | 0.0036 | 0.0038 | 0.0048 | 0.0062 | 0.0086 | 0.0112 | 67% |
| Zn–F | 2.041 | 1 | 0.0036 | 0.0038 | 0.0048 | 0.0062 | 0.0086 | 0.0111 | 67% |
| Zn–F | 2.041 | 1 | 0.0036 | 0.0039 | 0.0049 | 0.0063 | 0.0088 | 0.0113 | 66% |
| Zn–F | 2.042 | 1 | 0.0035 | 0.0037 | 0.0048 | 0.0062 | 0.0086 | 0.0111 | 61% |
| Zn–F | 2.042 | 1 | 0.0036 | 0.0039 | 0.0049 | 0.0063 | 0.0088 | 0.0114 | 66% |
| Zn–F | 2.042 | 1 | 0.0037 | 0.0040 | 0.0051 | 0.0066 | 0.0092 | 0.0120 | 73% |
| Zn–F | 2.043 | 1 | 0.0040 | 0.0043 | 0.0056 | 0.0074 | 0.0104 | 0.0135 | 71% |
| Zn–F | 2.043 | 1 | 0.0039 | 0.0042 | 0.0054 | 0.0071 | 0.0099 | 0.0128 | 73% |
| Zn–F | 2.044 | 1 | 0.0040 | 0.0043 | 0.0056 | 0.0074 | 0.0103 | 0.0134 | 69% |
| Zn–F | 2.044 | 1 | 0.0036 | 0.0038 | 0.0048 | 0.0063 | 0.0087 | 0.0112 | 67% |
| Zn–F | 2.047 | 1 | 0.0040 | 0.0043 | 0.0056 | 0.0074 | 0.0104 | 0.0135 | 72% |
| Zn–F | 2.047 | 1 | 0.0038 | 0.0041 | 0.0053 | 0.0069 | 0.0097 | 0.0125 | 72% |
| Zn–F | 2.052 | 1 | 0.0038 | 0.0041 | 0.0053 | 0.0070 | 0.0098 | 0.0127 | 71% |
| Zn–F | 2.061 | 1 | 0.0036 | 0.0040 | 0.0053 | 0.0070 | 0.0098 | 0.0127 | 58% |
| Zn–F | 2.068 | 1 | 0.0036 | 0.0040 | 0.0053 | 0.0070 | 0.0098 | 0.0127 | 56% |
| Zn–F | 2.074 | 1 | 0.0037 | 0.0041 | 0.0054 | 0.0071 | 0.0099 | 0.0128 | 55% |
| Zn–F | 2.081 | 1 | 0.0038 | 0.0042 | 0.0056 | 0.0073 | 0.0103 | 0.0134 | 54% |
| Zn–F | 2.083 | 1 | 0.0038 | 0.0042 | 0.0057 | 0.0075 | 0.0105 | 0.0137 | 54% |
| Ag–F | 2.327 | 1 | 0.0044 | 0.0052 | 0.0076 | 0.0105 | 0.0150 | 0.0197 | 65% |
| Ag–F | 2.330 | 1 | 0.0044 | 0.0053 | 0.0078 | 0.0107 | 0.0154 | 0.0202 | 65% |
| Ag–F | 2.390 | 1 | 0.0046 | 0.0059 | 0.0090 | 0.0125 | 0.0181 | 0.0238 | 60% |
| Ag–F | 2.395 | 1 | 0.0049 | 0.0061 | 0.0093 | 0.0131 | 0.0189 | 0.0249 | 59% |
| Ag–F | 2.396 | 1 | 0.0047 | 0.0060 | 0.0092 | 0.0128 | 0.0186 | 0.0245 | 56% |
| Ag–F | 2.404 | 1 | 0.0048 | 0.0062 | 0.0094 | 0.0132 | 0.0191 | 0.0251 | 59% |
| Ag–F | 2.405 | 1 | 0.0050 | 0.0063 | 0.0097 | 0.0136 | 0.0197 | 0.0259 | 57% |
| Ag–F | 2.412 | 1 | 0.0048 | 0.0063 | 0.0097 | 0.0136 | 0.0197 | 0.0259 | 54% |
| Ag–F | 2.441 | 1 | 0.0057 | 0.0077 | 0.0124 | 0.0176 | 0.0257 | 0.0340 | 55% |
| Ag–F | 2.448 | 1 | 0.0059 | 0.0083 | 0.0135 | 0.0192 | 0.0282 | 0.0373 | 55% |
| Ag–F | 2.490 | 1 | 0.0072 | 0.0120 | 0.0208 | 0.0302 | 0.0446 | 0.0591 | 37% |
| Ag–F | 2.499 | 1 | 0.0079 | 0.0145 | 0.0258 | 0.0377 | 0.0559 | 0.0742 | 32% |
| Ag–F | 2.543 | 1 | 0.0057 | 0.0082 | 0.0134 | 0.0191 | 0.0280 | 0.0371 | 43% |
| Ag–F | 2.546 | 1 | 0.0057 | 0.0083 | 0.0136 | 0.0194 | 0.0285 | 0.0377 | 43% |
| Ag–F | 2.548 | 1 | 0.0058 | 0.0084 | 0.0137 | 0.0196 | 0.0288 | 0.0380 | 43% |
| Ag–F | 2.551 | 1 | 0.0058 | 0.0084 | 0.0138 | 0.0197 | 0.0288 | 0.0381 | 43% |
| Ag–F | 2.555 | 1 | 0.0057 | 0.0094 | 0.0160 | 0.0230 | 0.0339 | 0.0448 | 33% |
| Ag–F | 2.565 | 1 | 0.0058 | 0.0095 | 0.0161 | 0.0232 | 0.0341 | 0.0452 | 32% |
| Ag–F | 2.566 | 1 | 0.0072 | 0.0119 | 0.0206 | 0.0299 | 0.0441 | 0.0585 | 36% |
| Ag–F | 2.569 | 1 | 0.0061 | 0.0092 | 0.0154 | 0.0221 | 0.0325 | 0.0430 | 37% |
| Ag–F | 2.572 | 1 | 0.0061 | 0.0094 | 0.0156 | 0.0225 | 0.0331 | 0.0438 | 36% |
| Ag–F | 2.574 | 1 | 0.0062 | 0.0095 | 0.0159 | 0.0229 | 0.0337 | 0.0446 | 35% |
| Ag–F | 2.582 | 1 | 0.0062 | 0.0095 | 0.0159 | 0.0229 | 0.0337 | 0.0446 | 35% |
| Ag–F | 2.583 | 1 | 0.0076 | 0.0132 | 0.0231 | 0.0337 | 0.0499 | 0.0662 | 31% |
| Ag–F | 2.584 | 1 | 0.0059 | 0.0100 | 0.0170 | 0.0245 | 0.0361 | 0.0479 | 28% |
| Ag–F | 2.598 | 1 | 0.0061 | 0.0105 | 0.0180 | 0.0260 | 0.0383 | 0.0508 | 26% |
| Ag–F | 2.608 | 1 | 0.0098 | 0.0220 | 0.0406 | 0.0600 | 0.0893 | 0.1187 | 11% |
| Ag–F | 2.648 | 1 | 0.0064 | 0.0112 | 0.0194 | 0.0281 | 0.0415 | 0.0550 | 19% |
| Ag–F | 2.656 | 1 | 0.0103 | 0.0242 | 0.0452 | 0.0668 | 0.0995 | 0.1324 | −5% |
| Ag–F | 2.657 | 1 | 0.0067 | 0.0118 | 0.0206 | 0.0300 | 0.0443 | 0.0588 | 18% |
| Ag–F | 2.669 | 1 | 0.0066 | 0.0117 | 0.0203 | 0.0295 | 0.0436 | 0.0578 | 17% |
| Ag–F | 2.684 | 1 | 0.0066 | 0.0118 | 0.0206 | 0.0300 | 0.0443 | 0.0587 | 16% |
| Ag–F | 2.684 | 1 | 0.0097 | 0.0267 | 0.0504 | 0.0747 | 0.1113 | 0.1481 | 18% |
| Ag–F | 2.705 | 1 | 0.0109 | 0.0273 | 0.0514 | 0.0761 | 0.1134 | 0.1509 | 21% |
| Ag–F | 2.706 | 1 | 0.0130 | 0.0406 | 0.0781 | 0.1162 | 0.1736 | 0.2312 | 6% |
| Ag–F | 2.758 | 1 | 0.0136 | 0.0430 | 0.0829 | 0.1233 | 0.1843 | 0.2454 | −2% |
| Ag–F | 2.777 | 1 | 0.0125 | 0.0401 | 0.0771 | 0.1146 | 0.1713 | 0.2281 | 8% |
| Ag–F | 2.788 | 1 | 0.0112 | 0.0336 | 0.0641 | 0.0952 | 0.1422 | 0.1892 | 12% |
| Ag–F | 2.788 | 1 | 0.0103 | 0.0294 | 0.0557 | 0.0826 | 0.1232 | 0.1640 | 10% |
| Ag–F | 2.801 | 1 | 0.0128 | 0.0414 | 0.0798 | 0.1188 | 0.1775 | 0.2364 | 4% |
| Ag–F | 2.820 | 1 | 0.0125 | 0.0396 | 0.0762 | 0.1134 | 0.1694 | 0.2255 | 4% |
| Ag–F | 2.830 | 1 | 0.0127 | 0.0403 | 0.0775 | 0.1153 | 0.1724 | 0.2295 | −5% |
| Ag–F | 2.859 | 1 | 0.0136 | 0.0450 | 0.0869 | 0.1294 | 0.1934 | 0.2575 | −4% |
| Ag–F | 2.885 | 1 | 0.0134 | 0.0442 | 0.0853 | 0.1269 | 0.1898 | 0.2527 | −5% |
| Ag–F | 2.901 | 1 | 0.0117 | 0.0355 | 0.0679 | 0.1010 | 0.1508 | 0.2007 | −6% |
| Ag–F | 2.903 | 1 | 0.0132 | 0.0429 | 0.0827 | 0.1231 | 0.1840 | 0.2450 | −3% |
| Ag–F | 2.989 | 1 | 0.0116 | 0.0351 | 0.0672 | 0.0999 | 0.1491 | 0.1985 | −3% |
| Au–F | 2.019 | 1 | 0.0021 | 0.0021 | 0.0024 | 0.0028 | 0.0036 | 0.0045 | 88% |
| Au–F | 2.020 | 1 | 0.0021 | 0.0021 | 0.0024 | 0.0028 | 0.0036 | 0.0045 | 87% |
| Au–F | 2.022 | 1 | 0.0021 | 0.0022 | 0.0024 | 0.0028 | 0.0036 | 0.0046 | 87% |
| Au–F | 2.024 | 1 | 0.0022 | 0.0022 | 0.0024 | 0.0028 | 0.0037 | 0.0046 | 87% |
| Au–F | 2.026 | 1 | 0.0022 | 0.0022 | 0.0024 | 0.0029 | 0.0037 | 0.0047 | 87% |
| Au–F | 2.027 | 1 | 0.0022 | 0.0022 | 0.0024 | 0.0029 | 0.0037 | 0.0047 | 87% |
| Tl–F | 2.608 | 1 | 0.0053 | 0.0083 | 0.0138 | 0.0197 | 0.0290 | 0.0384 | 55% |
| Tl–F | 2.622 | 1 | 0.0055 | 0.0089 | 0.0150 | 0.0216 | 0.0317 | 0.0420 | 50% |
| Tl–F | 2.634 | 1 | 0.0055 | 0.0088 | 0.0148 | 0.0213 | 0.0313 | 0.0415 | 44% |
| Tl–F | 2.635 | 1 | 0.0056 | 0.0095 | 0.0161 | 0.0233 | 0.0343 | 0.0455 | 45% |
| Tl–F | 2.753 | 1 | 0.0067 | 0.0129 | 0.0229 | 0.0334 | 0.0494 | 0.0656 | 26% |
| Tl–F | 2.789 | 1 | 0.0067 | 0.0123 | 0.0216 | 0.0315 | 0.0466 | 0.0618 | 29% |
| Tl–F | 2.815 | 1 | 0.0067 | 0.0126 | 0.0223 | 0.0326 | 0.0483 | 0.0641 | 19% |
| Tl–F | 2.815 | 1 | 0.0071 | 0.0144 | 0.0259 | 0.0380 | 0.0563 | 0.0748 | 16% |
| Tl–F | 2.868 | 1 | 0.0067 | 0.0115 | 0.0200 | 0.0292 | 0.0431 | 0.0572 | 31% |
| Tl–F | 2.871 | 1 | 0.0074 | 0.0169 | 0.0309 | 0.0454 | 0.0675 | 0.0897 | 21% |
| Tl–F | 2.883 | 1 | 0.0066 | 0.0111 | 0.0193 | 0.0280 | 0.0413 | 0.0548 | 31% |
| Tl–F | 2.915 | 1 | 0.0077 | 0.0180 | 0.0331 | 0.0487 | 0.0724 | 0.0963 | 18% |
| Tl–F | 2.927 | 1 | 0.0068 | 0.0120 | 0.0210 | 0.0306 | 0.0452 | 0.0600 | 26% |
| Tl–F | 2.948 | 1 | 0.0074 | 0.0167 | 0.0306 | 0.0450 | 0.0669 | 0.0889 | 11% |
| Tl–F | 2.950 | 1 | 0.0072 | 0.0157 | 0.0285 | 0.0419 | 0.0622 | 0.0826 | 16% |
| Tl–F | 2.979 | 1 | 0.0076 | 0.0176 | 0.0323 | 0.0475 | 0.0706 | 0.0938 | 9% |
| Tl–F | 2.996 | 1 | 0.0076 | 0.0143 | 0.0255 | 0.0373 | 0.0553 | 0.0735 | 19% |
| Tl–F | 3.005 | 1 | 0.0078 | 0.0184 | 0.0340 | 0.0501 | 0.0745 | 0.0990 | 13% |
| Tl–F | 3.077 | 1 | 0.0077 | 0.0178 | 0.0328 | 0.0483 | 0.0719 | 0.0955 | 7% |
| Tl–F | 3.090 | 1 | 0.0081 | 0.0200 | 0.0371 | 0.0547 | 0.0814 | 0.1082 | 8% |
| K–Ag | 3.120 | 1 | 0.0038 | 0.0055 | 0.0091 | 0.0131 | 0.0192 | 0.0255 | 51% |
| K–Ag | 3.130 | 1 | 0.0038 | 0.0055 | 0.0092 | 0.0132 | 0.0195 | 0.0258 | 51% |
| Tl–Ag | 3.005 | 1 | 0.0030 | 0.0063 | 0.0117 | 0.0173 | 0.0259 | 0.0344 | 67% |
| Tl–Ag | 3.011 | 1 | 0.0031 | 0.0064 | 0.0120 | 0.0177 | 0.0264 | 0.0352 | 67% |
| Tl–Ag | 3.333 | 1 | 0.0046 | 0.0134 | 0.0259 | 0.0387 | 0.0578 | 0.0770 | 62% |
| Tl–Ag | 3.384 | 1 | 0.0046 | 0.0132 | 0.0255 | 0.0380 | 0.0568 | 0.0757 | 61% |
| Tl–Ag | 3.400 | 1 | 0.0047 | 0.0137 | 0.0266 | 0.0396 | 0.0593 | 0.0790 | 62% |
| Tl–Ag | 3.440 | 1 | 0.0045 | 0.0128 | 0.0248 | 0.0370 | 0.0554 | 0.0738 | 61% |
| Tl–Tl | 3.212 | 1 | 0.0023 | 0.0050 | 0.0094 | 0.0140 | 0.0209 | 0.0278 | 71% |

Where a shell is narrow, a measurement sees its thermal σ² and the static variance of its lengths added together. By kind, and split at any gap of over 0.2 Å, these are:

| Pair | Contacts in the primitive cell | Mean length (Å) | Static variance (Å²) | Thermal σ² at 20 K (Å²) | At 300 K | Range of lengths (Å) | Range of σ² at 300 K |
| --- | --- | --- | --- | --- | --- | --- | --- |
| K–F from 2.63 Å | 8 | 2.641 | 0.0001 | 0.0058 | 0.0143 | 2.628 to 2.654 | 0.0136 to 0.0152 |
| K–F from 3.31 Å | 2 | 3.367 | 0.0027 | 0.0094 | 0.0353 | 3.315 to 3.418 | 0.0314 to 0.0392 |
| Zn–F | 72 | 2.031 | 0.0005 | 0.0036 | 0.0063 | 1.967 to 2.083 | 0.0047 to 0.0075 |
| Ag–F | 47 | 2.617 | 0.0269 | 0.0081 | 0.0508 | 2.327 to 2.989 | 0.0105 to 0.1294 |
| Au–F | 6 | 2.023 | 0.0000 | 0.0021 | 0.0028 | 2.019 to 2.027 | 0.0028 to 0.0029 |
| Tl–F | 20 | 2.859 | 0.0210 | 0.0069 | 0.0364 | 2.608 to 3.090 | 0.0197 to 0.0547 |
| K–Ag | 2 | 3.125 | 0.0000 | 0.0038 | 0.0132 | 3.120 to 3.130 | 0.0131 to 0.0132 |
| Tl–Ag from 3.00 Å | 2 | 3.008 | 0.0000 | 0.0030 | 0.0175 | 3.005 to 3.011 | 0.0173 to 0.0177 |
| Tl–Ag from 3.33 Å | 4 | 3.389 | 0.0015 | 0.0046 | 0.0383 | 3.333 to 3.440 | 0.0370 to 0.0396 |
| Tl–Tl | 1 | 3.212 | 0.0000 | 0.0023 | 0.0140 | 3.212 to 3.212 | 0.0140 to 0.0140 |

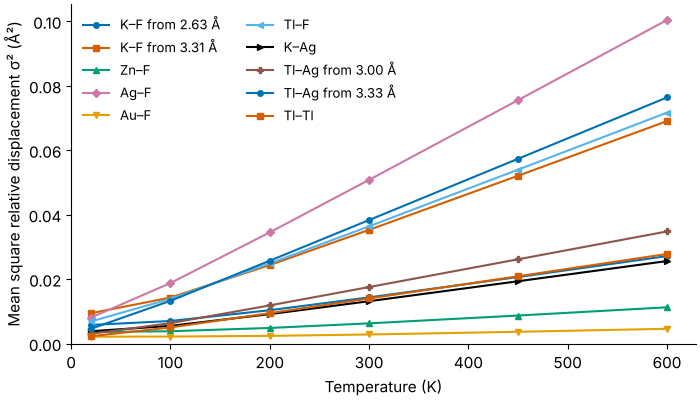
The mean σ² of each kind of near contact in F1-3. A stiff bond has a small value that rises slowly.

### Pair distribution

Every pair within 13.5 Å adds a Gaussian of variance σ² at its distance. With ρᵢⱼ(r) the pairs of two elements per Å and per atom, each counted from both of its atoms, ρ the atoms per Å³ and w an element's weight, G(r) = Σ wᵢ·wⱼ·ρᵢⱼ(r)/(⟨w⟩²·r) − 4πr·ρ. Here ρ = 1/12.921. For X-rays w is taken as the atomic number, and for neutrons it is the natural element's scattering length in pymatgen's table. At 300 K, in 1/Å²:

| r (Å) | X-rays | neutrons |
| --- | --- | --- |
| 1.20 | −1.17 | −1.17 |
| 1.30 | −1.26 | −1.26 |
| 1.40 | −1.36 | −1.36 |
| 1.50 | −1.46 | −1.46 |
| 1.60 | −1.56 | −1.56 |
| 1.70 | −1.65 | −1.65 |
| 1.80 | −1.69 | −1.64 |
| 1.90 | −0.88 | −0.13 |
| 2.00 | 1.74 | 4.02 |
| 2.10 | 0.31 | 1.95 |
| 2.20 | −1.59 | −1.26 |
| 2.30 | −1.69 | −1.56 |
| 2.40 | −1.44 | −1.23 |
| 2.50 | −1.26 | −0.82 |
| 2.60 | −1.08 | 0.01 |
| 2.70 | −0.88 | 1.14 |
| 2.80 | −0.42 | 2.22 |
| 2.90 | 0.48 | 2.71 |
| 3.00 | 1.72 | 2.30 |
| 3.10 | 1.79 | 1.01 |
| 3.20 | 0.52 | −0.61 |
| 3.30 | 0.19 | −1.21 |
| 3.40 | 0.70 | −1.10 |
| 3.50 | 1.17 | −0.76 |
| 3.60 | 2.07 | −0.02 |
| 3.70 | 2.92 | 0.49 |
| 3.80 | 2.03 | −0.17 |
| 3.90 | 0.77 | −0.73 |
| 4.00 | 0.24 | −0.42 |
| 4.10 | −0.33 | −0.41 |
| 4.20 | −1.09 | −0.98 |
| 4.30 | −1.35 | −1.16 |
| 4.40 | −0.77 | −0.79 |
| 4.50 | 0.24 | −0.21 |
| 4.60 | 0.83 | 0.34 |
| 4.70 | 0.62 | 0.89 |
| 4.80 | −0.15 | 1.07 |
| 4.90 | −1.15 | 0.60 |
| 5.00 | −1.89 | 0.31 |
| 5.10 | −2.14 | 0.61 |
| 5.20 | −2.11 | 0.87 |
| 5.30 | −2.08 | 0.58 |
| 5.40 | −1.94 | 0.12 |
| 5.50 | −1.29 | 0.16 |
| 5.60 | 0.03 | 0.59 |
| 5.70 | 1.32 | 0.46 |
| 5.80 | 1.85 | −0.30 |
| 5.90 | 1.58 | −0.98 |
| 6.00 | 0.90 | −1.22 |
| 6.10 | 0.32 | −1.14 |
| 6.20 | −0.29 | −1.15 |
| 6.30 | −0.88 | −1.18 |
| 6.40 | −1.23 | −0.98 |
| 6.50 | −1.31 | −0.76 |
| 6.60 | −0.93 | −0.41 |
| 6.70 | −0.07 | 0.22 |
| 6.80 | 0.92 | 0.73 |
| 6.90 | 2.03 | 1.01 |
| 7.00 | 2.97 | 1.21 |
| 7.10 | 2.96 | 1.04 |
| 7.20 | 2.27 | 0.54 |
| 7.30 | 1.81 | 0.37 |
| 7.40 | 1.53 | 0.65 |
| 7.50 | 0.86 | 0.82 |
| 7.60 | 0.02 | 0.88 |
| 7.70 | −0.60 | 0.97 |
| 7.80 | −1.21 | 0.73 |
| 7.90 | −1.90 | 0.25 |
| 8.00 | −2.24 | 0.05 |

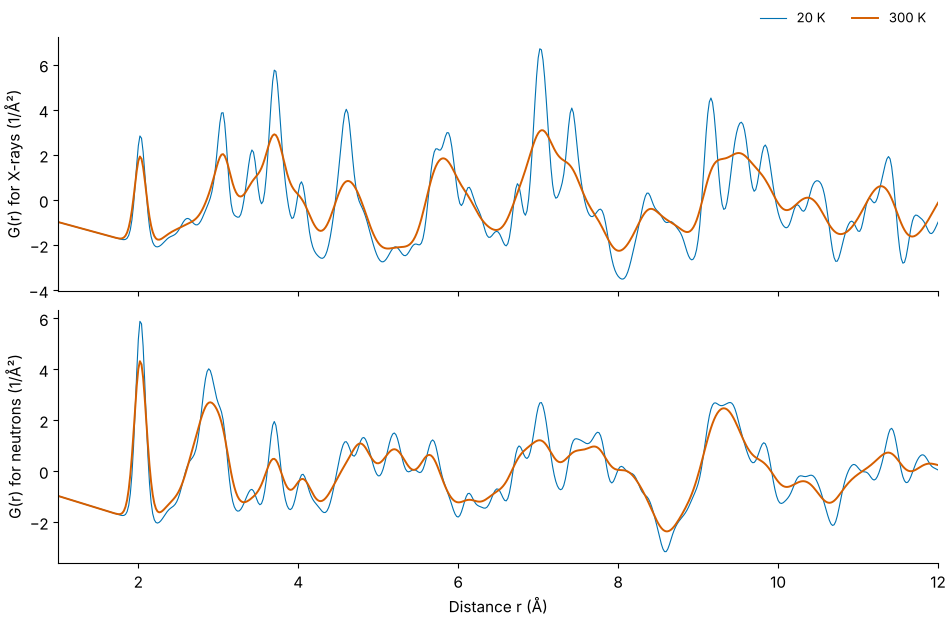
The reduced pair distribution function of F1-3 at 20 and 300 K, weighted for X-rays and for neutrons. The peaks' widths come from harmonic vibration alone, with no instrument's blur.

### Kinetic energies and isotopes

An atom's kinetic energy K is half of its share of every mode's energy, and its mean force constant is its mass times its mean square angular frequency. K exceeds the classical 3kT/2 by an amount that, when hot, goes as the force constant over the mass, so among one element's sites the stiffest draws the heavy isotopes most. Modes too soft to count elsewhere are given their classical energy here. For a nominal isotope one unit heavier than the element's mean mass m, whether or not it has one, ln β = (K/kT − 3/2)/(m + 1), to first order in the mass. For the first site below at 300 K that is (44.853/25.852 − 1.5)/(19.00 + 1) = 11.75×10⁻³. Between two phases at equilibrium the difference of their 1000 ln β is the vibrational part of the fractionation, per thousand. In the heaviest elements the nucleus's size matters more.

| Element | Atoms | Nearest neighbour (Å) | K at 20 K (meV) | K at 300 K | K at 600 K | Force constant (N/m) | 1000 ln β at 300 K | At 600 K |
| --- | --- | --- | --- | --- | --- | --- | --- | --- |
| F | 1 | 1.996 | 25.393 | 44.853 | 80.699 | 96 | 11.75 | 3.04 |
| F | 1 | 2.043 | 23.395 | 44.004 | 80.249 | 82 | 10.11 | 2.60 |
| F | 1 | 1.967 | 23.941 | 44.336 | 80.431 | 88 | 10.75 | 2.78 |
| F | 1 | 2.026 | 27.845 | 46.311 | 81.498 | 121 | 14.57 | 3.81 |
| F | 1 | 2.034 | 27.100 | 45.758 | 81.186 | 111 | 13.50 | 3.51 |
| F | 1 | 2.034 | 26.997 | 45.709 | 81.160 | 110 | 13.41 | 3.49 |
| F | 1 | 2.024 | 28.108 | 46.443 | 81.569 | 123 | 14.83 | 3.88 |
| F | 1 | 1.969 | 24.011 | 44.354 | 80.441 | 88 | 10.79 | 2.79 |
| F | 1 | 2.025 | 23.854 | 44.219 | 80.364 | 86 | 10.53 | 2.72 |
| F | 1 | 1.996 | 25.642 | 44.975 | 80.764 | 98 | 11.99 | 3.10 |
| F | 1 | 2.038 | 27.257 | 45.708 | 81.155 | 110 | 13.40 | 3.48 |
| F | 1 | 2.039 | 27.150 | 45.632 | 81.113 | 109 | 13.26 | 3.44 |
| F | 1 | 1.990 | 25.536 | 44.925 | 80.737 | 97 | 11.89 | 3.08 |
| F | 1 | 2.024 | 23.747 | 44.184 | 80.345 | 85 | 10.46 | 2.70 |
| F | 1 | 1.974 | 23.330 | 44.108 | 80.310 | 84 | 10.31 | 2.66 |
| F | 1 | 2.019 | 28.276 | 46.541 | 81.624 | 125 | 15.02 | 3.93 |
| F | 1 | 2.039 | 26.958 | 45.675 | 81.141 | 109 | 13.34 | 3.47 |
| F | 1 | 2.034 | 27.210 | 45.771 | 81.192 | 111 | 13.53 | 3.52 |
| F | 1 | 2.020 | 28.293 | 46.562 | 81.636 | 125 | 15.06 | 3.95 |
| F | 1 | 1.972 | 23.322 | 44.110 | 80.311 | 84 | 10.31 | 2.66 |
| F | 1 | 2.031 | 23.404 | 44.031 | 80.264 | 82 | 10.16 | 2.62 |
| F | 1 | 2.006 | 25.475 | 44.876 | 80.710 | 96 | 11.80 | 3.05 |
| F | 1 | 2.038 | 27.386 | 45.895 | 81.259 | 113 | 13.77 | 3.58 |
| F | 1 | 2.024 | 27.660 | 46.166 | 81.410 | 118 | 14.29 | 3.73 |
| F | 1 | 2.027 | 24.696 | 44.486 | 80.502 | 90 | 11.04 | 2.85 |
| F | 1 | 2.033 | 23.476 | 44.043 | 80.270 | 83 | 10.18 | 2.62 |
| F | 1 | 1.968 | 23.495 | 44.198 | 80.359 | 85 | 10.48 | 2.71 |
| F | 1 | 2.022 | 27.959 | 46.373 | 81.533 | 122 | 14.69 | 3.85 |
| F | 1 | 2.038 | 27.053 | 45.709 | 81.159 | 110 | 13.41 | 3.48 |
| F | 1 | 2.032 | 27.001 | 45.709 | 81.160 | 110 | 13.41 | 3.49 |
| F | 1 | 2.027 | 27.643 | 46.211 | 81.444 | 119 | 14.38 | 3.76 |
| F | 1 | 1.978 | 22.960 | 43.948 | 80.225 | 81 | 10.00 | 2.58 |
| F | 1 | 2.027 | 23.806 | 44.195 | 80.351 | 85 | 10.48 | 2.70 |
| F | 1 | 2.022 | 24.752 | 44.514 | 80.516 | 90 | 11.09 | 2.86 |
| F | 1 | 2.039 | 27.039 | 45.677 | 81.141 | 109 | 13.34 | 3.47 |
| F | 1 | 2.040 | 27.162 | 45.641 | 81.118 | 109 | 13.28 | 3.45 |
| K | 1 | 2.628 | 15.004 | 40.882 | 78.621 | 66 | 2.03 | 0.51 |
| Zn | 1 | 1.969 | 18.097 | 42.205 | 79.314 | 184 | 2.00 | 0.51 |
| Zn | 1 | 1.967 | 18.087 | 42.209 | 79.316 | 184 | 2.00 | 0.51 |
| Zn | 1 | 1.996 | 17.788 | 42.096 | 79.257 | 178 | 1.93 | 0.50 |
| Zn | 1 | 2.024 | 17.709 | 42.048 | 79.231 | 175 | 1.91 | 0.49 |
| Zn | 1 | 1.972 | 18.066 | 42.204 | 79.314 | 184 | 2.00 | 0.51 |
| Zn | 1 | 1.974 | 18.013 | 42.178 | 79.300 | 182 | 1.98 | 0.51 |
| Zn | 1 | 2.025 | 17.834 | 42.081 | 79.247 | 177 | 1.92 | 0.49 |
| Zn | 1 | 2.006 | 17.711 | 42.050 | 79.232 | 175 | 1.91 | 0.49 |
| Zn | 1 | 1.978 | 18.011 | 42.177 | 79.299 | 182 | 1.98 | 0.51 |
| Zn | 1 | 1.968 | 18.122 | 42.228 | 79.327 | 185 | 2.01 | 0.52 |
| Zn | 1 | 1.990 | 17.777 | 42.094 | 79.256 | 178 | 1.93 | 0.50 |
| Zn | 1 | 1.996 | 17.965 | 42.158 | 79.290 | 181 | 1.97 | 0.51 |
| Ag | 1 | 2.546 | 7.109 | 39.279 | 77.808 | 43 | 0.18 | 0.04 |
| Ag | 1 | 2.490 | 6.102 | 39.171 | 77.754 | 34 | 0.14 | 0.04 |
| Ag | 1 | 2.390 | 7.437 | 39.411 | 77.876 | 55 | 0.23 | 0.06 |
| Ag | 1 | 2.543 | 7.113 | 39.280 | 77.809 | 43 | 0.18 | 0.04 |
| Ag | 1 | 2.395 | 7.392 | 39.414 | 77.877 | 55 | 0.23 | 0.06 |
| Ag | 1 | 2.327 | 7.053 | 39.383 | 77.862 | 52 | 0.21 | 0.05 |
| Au | 1 | 2.024 | 8.408 | 39.948 | 78.167 | 194 | 0.23 | 0.06 |
| Au | 1 | 2.019 | 8.367 | 39.964 | 78.176 | 197 | 0.23 | 0.06 |
| Au | 1 | 2.022 | 8.408 | 39.949 | 78.167 | 194 | 0.23 | 0.06 |
| Tl | 1 | 2.622 | 5.609 | 39.101 | 77.719 | 53 | 0.06 | 0.02 |
| Tl | 1 | 2.608 | 5.572 | 39.097 | 77.717 | 52 | 0.06 | 0.02 |

## Limits

As a test, six supercells were drawn from the harmonic phonons' own distribution of displacements, with zero-point motion. This is the rms force that the harmonic constants miss in them, as a share of the whole, at the first of 100, 300 and 600 K where it passes 40%. The test's supercell is smaller than the phonons', and has harmonic constants of its own. A large share need not shift an element's mean frequency much.

| T (K) | All atoms of F1-3 | F | K | Zn | Ag | Au | Tl |
| --- | --- | --- | --- | --- | --- | --- | --- |
| 300 | 41% | 39% | 33% | 34% | 71% | 25% | 45% |

The motion is harmonic, so the peaks are symmetric. These values have no error bar of their own. With the force constants interpolated between the supercell's own wave vectors, F1-3 has imaginary modes down to 0.24i THz, which are left out of any sum that meets them. At q = (1/2, 0, 1/2) in the conventional cell's reciprocal axes, interpolation gives 0.24i THz, and a supercell that holds that wave vector gives 0.22i THz. So the potential has a weak instability there, and values that hang on the lowest modes are unsure. In F1-3 41% of the rms force at 300 K isn't harmonic, so its values at that temperature and above are rough. No separate long-range electric term is added to the phonons, so the splitting of longitudinal from transverse optical modes is missing at Γ and rough near it. The Ag–F shell has no clear end, as the next distance after 2.989 Å is 3.149 Å.
